# Compression and biaxial strain: BaReMo5, polymorph F1

BaReMo5 is treated as an alloy, with no charges.

## Compression and biaxial strain of BaReMo5, polymorph F1

The elastic constants hold for small strains. These calculations go further, to see how the crystal stiffens under pressure, which of its bonds give way, and what it would cost to hold it to a substrate.

This polymorph has several orderings, and the values are for one of them: F1-1, 42 atoms in P4mm, standing for 65% of the weight at 300 K.

### The set-up

The settings and the unstrained structure are those of the elastic constants: VASP with plane waves up to 600 eV and r²SCAN+rVV10, in a cell of 42 atoms with a 9×9×1 k-mesh. In this calculation the cell at rest has no gap, so every cell's levels are filled by linear tetrahedra, whether or not its distortion opens one. There is no spin polarisation or spin–orbit coupling. Normal stresses first have the finite basis's offset taken off, which the strained cells put at 0.500 GPa, with tension positive, times the unstrained volume over the cell's own. The unstrained cell keeps a stress of -0.024 -0.024 0.039 0.000 0.000 0.000 GPa, with tension positive and in the order xx, yy, zz, yz, xz, xy. All pressures, stresses and energies here are counted from the unstrained cell's. A relaxation starts from a guess in the open learned potential PET-OMat, as far as that stays near the start, and DFT takes it to forces under 10 meV/Å, or 20 after eight points. One that doesn't get there may end by repeating its best geometry. For each point the listings have VASP's last cycle, its energy in eV and its stress, and then the largest force. The stress is in kbar, in the order xx, yy, zz, xy, yz, zx, and is positive in compression, so a tenth of the mean of the first three is a pressure in GPa. The unstrained cell's last point was:

```
DAV:  14    -0.128233380888E+04    0.10477E-07   -0.19420E-07  5480   0.274E-03
   1 F= -.12823338E+04 E0= -.12823338E+04  d E =0.000000E+00
  in kB      -4.75663    -4.75663    -5.38316     0.00000     0.00000     0.00000
```

### Under pressure

At each pressure the cell and the atoms relax to the least enthalpy, E + PV. The cell keeps its atoms and whatever symmetry it has, so a transition that needs a larger or less symmetric one would not show. Space groups are those found within 0.01 Å.

At a target of 0.75 GPa the points were:

```
point 1
DAV:  94    -0.128229080780E+04   -0.84673E-06   -0.46554E-07  6000   0.376E-03
   1 F= -.12822908E+04 E0= -.12822908E+04  d E =0.000000E+00
  in kB       3.14505     3.14505     3.60040     0.00000     0.00000     0.00000
  largest force 37.4 meV/Å
point 2
DAV:  17    -0.128229674147E+04    0.24009E-06   -0.11500E-05  9170   0.184E-02
   1 F= -.12822967E+04 E0= -.12822967E+04  d E =0.000000E+00
  in kB       1.48903     1.48903    -1.10532     0.00000     0.00000     0.00000
  largest force 10.5 meV/Å
point 3
DAV:  16    -0.128229395215E+04    0.10648E-05   -0.20849E-06  6110   0.753E-03
   1 F= -.12822940E+04 E0= -.12822940E+04  d E =0.000000E+00
  in kB       2.40279     2.40279     1.50963     0.00000     0.00000     0.00000
  largest force 8.7 meV/Å
point 4
DAV:  14    -0.128228864234E+04    0.34124E-06   -0.17246E-05 10290   0.215E-02
   1 F= -.12822886E+04 E0= -.12822886E+04  d E =0.000000E+00
  in kB       2.68056     2.68056     1.45571     0.00000     0.00000     0.00000
  largest force 5.3 meV/Å
point 5
DAV:  25    -0.128225005337E+04   -0.64957E-06   -0.71984E-06  7790   0.123E-02
   1 F= -.12822501E+04 E0= -.12822501E+04  d E =0.000000E+00
  in kB       4.30822     4.30822     4.79516     0.00000     0.00000     0.00000
  largest force 36.8 meV/Å
point 6
DAV:  94    -0.128225005742E+04   -0.70638E-06   -0.11212E-05  7340   0.114E-02
   1 F= -.12822501E+04 E0= -.12822501E+04  d E =0.000000E+00
  in kB       4.26095     4.26095     4.81719     0.00000    -0.00000     0.00000
  largest force 33.7 meV/Å
point 7
DAV:  16    -0.128225719503E+04    0.24973E-06   -0.34219E-06  7020   0.804E-03
   1 F= -.12822572E+04 E0= -.12822572E+04  d E =0.000000E+00
  in kB       2.76158     2.76158     1.94176     0.00000     0.00000    -0.00000
  largest force 20.4 meV/Å
point 8
DAV:  10    -0.128225702067E+04   -0.82749E-06   -0.16601E-05  9630   0.137E-02
   1 F= -.12822570E+04 E0= -.12822570E+04  d E =0.000000E+00
  in kB       2.28957     2.28957     1.35163     0.00000    -0.00000     0.00000
  largest force 6.3 meV/Å
point 9
DAV:  16    -0.128224708056E+04   -0.11292E-07   -0.11674E-05  8900   0.163E-02
   1 F= -.12822471E+04 E0= -.12822471E+04  d E =0.000000E+00
  in kB       1.49666     1.49666     1.75341     0.00000     0.00000     0.00000
  largest force 95.5 meV/Å
point 10
DAV:  18    -0.128225356244E+04    0.10863E-06   -0.33632E-06  6630   0.940E-03
   1 F= -.12822536E+04 E0= -.12822536E+04  d E =0.000000E+00
  in kB       2.29133     2.29133     1.74769     0.00000     0.00000     0.00000
  largest force 26.1 meV/Å
point 11
DAV:  14    -0.128225599896E+04   -0.10554E-05   -0.41739E-06  7130   0.851E-03
   1 F= -.12822560E+04 E0= -.12822560E+04  d E =0.000000E+00
  in kB       2.57419     2.57419     2.12072     0.00000     0.00000    -0.00000
  largest force 8.8 meV/Å
point 12
DAV:  13    -0.128225341388E+04    0.14450E-06   -0.10164E-05  7100   0.145E-02
   1 F= -.12822534E+04 E0= -.12822534E+04  d E =0.000000E+00
  in kB       2.99014     2.99014     2.83966     0.00000     0.00000     0.00000
  largest force 15.7 meV/Å
point 13
DAV:  12    -0.128225539180E+04   -0.31108E-06   -0.61787E-06  6760   0.139E-02
   1 F= -.12822554E+04 E0= -.12822554E+04  d E =0.000000E+00
  in kB       2.58989     2.58989     2.22672     0.00000    -0.00000     0.00000
  largest force 7.0 meV/Å
```

The last point's cell, positions and forces are:

```
  volume of cell :      876.16
      direct lattice vectors                 reciprocal lattice vectors
     4.426135845  0.000000000  0.000000000     0.225930707  0.000000000  0.000000000
     0.000000000  4.426135845  0.000000000     0.000000000  0.225930707  0.000000000
     0.000000000  0.000000000 44.723481573     0.000000000  0.000000000  0.022359619

 POSITION                                       TOTAL-FORCE (eV/Angst)
 -----------------------------------------------------------------------------------
      2.21307      0.00000     36.67413         0.000000     -0.000000      0.004870
      2.21307      0.00000     39.83396        -0.000000      0.000000     -0.000556
      2.21307      0.00000     33.54863        -0.000000      0.000000      0.006144
      0.00000      0.00000     35.15843         0.000000     -0.000000      0.001173
      2.21307      0.00000     27.27742        -0.000000      0.000000     -0.001158
      0.00000      0.00000     28.85182         0.000000      0.000000      0.002729
      2.21307      0.00000     30.41235         0.000000     -0.000000     -0.004863
      0.00000      0.00000     22.57641        -0.000000      0.000000     -0.001780
      2.21307      0.00000     24.14366        -0.000000     -0.000000      0.004304
      2.21307      0.00000     17.85996         0.000000      0.000000     -0.004340
      0.00000      0.00000     19.44567        -0.000000     -0.000000      0.005968
      2.21307      0.00000     20.99732         0.000000     -0.000000     -0.005568
      0.00000      2.21307     14.69964         0.000000      0.000000     -0.001129
      2.21307      0.00000     14.69964         0.000000      0.000000     -0.001129
      0.00000      0.00000     16.34016         0.000000      0.000000      0.004942
      0.00000      2.21307     36.67413         0.000000      0.000000      0.004870
      2.21307      2.21307     38.19415         0.000000      0.000000      0.000230
      0.00000      2.21307     39.83396         0.000000      0.000000     -0.000556
      2.21307      2.21307     31.97074        -0.000000     -0.000000      0.002110
      0.00000      2.21307     33.54863        -0.000000     -0.000000      0.006144
      2.21307      2.21307     35.09294        -0.000000      0.000000     -0.003038
      0.00000      2.21307     27.27742         0.000000      0.000000     -0.001158
      2.21307      2.21307     28.84076         0.000000      0.000000      0.001874
      0.00000      2.21307     30.41235         0.000000     -0.000000     -0.004863
      2.21307      2.21307     22.55192        -0.000000     -0.000000     -0.004131
      0.00000      2.21307     24.14366         0.000000     -0.000000      0.004304
      2.21307      2.21307     25.70293         0.000000      0.000000     -0.004023
      0.00000      2.21307     17.85996        -0.000000      0.000000     -0.004340
      2.21307      2.21307     19.38309         0.000000     -0.000000      0.000807
      0.00000      2.21307     20.99732         0.000000     -0.000000     -0.005568
      2.21307      2.21307      0.51588        -0.000000     -0.000000     -0.003181
      2.21307      2.21307      6.39399        -0.000000      0.000000     -0.001295
      2.21307      2.21307     11.92307         0.000000     -0.000000      0.001342
      0.00000      0.00000     42.61029        -0.000000     -0.000000     -0.003280
      0.00000      0.00000      3.44577         0.000000     -0.000000     -0.001011
      0.00000      0.00000      9.30418         0.000000      0.000000      0.002187
      0.00000      0.00000     38.34634         0.000000     -0.000000      0.003784
      0.00000      0.00000     31.99492         0.000000      0.000000      0.001281
      0.00000      0.00000     25.71604         0.000000      0.000000     -0.002558
      0.00000      0.00000     13.42594        -0.000000     -0.000000      0.006966
      2.21307      2.21307     41.10673        -0.000000     -0.000000     -0.002463
      2.21307      2.21307     16.18487         0.000000      0.000000     -0.004045
 -----------------------------------------------------------------------------------
    total drift:                                0.000000      0.000000      0.005241
```

At a target of 2.00 GPa the points were:

```
point 1
DAV:  45    -0.128218967362E+04    0.64408E-06   -0.40292E-06  7150   0.922E-03
   1 F= -.12821897E+04 E0= -.12821897E+04  d E =0.000000E+00
  in kB      15.32677    15.32677    13.04936     0.00000     0.00000    -0.00000
  largest force 50.3 meV/Å
point 2
DAV:  22    -0.128214942446E+04    0.12285E-05   -0.17279E-05  9140   0.138E-02
   1 F= -.12821494E+04 E0= -.12821494E+04  d E =0.000000E+00
  in kB      15.46850    15.46850    13.31844     0.00000     0.00000    -0.00000
  largest force 56.1 meV/Å
point 3
DAV:  22    -0.128209905756E+04    0.95212E-06   -0.52271E-06  7400   0.128E-02
   1 F= -.12820991E+04 E0= -.12820991E+04  d E =0.000000E+00
  in kB      15.12345    15.12345    15.30564     0.00000     0.00000     0.00000
  largest force 31.1 meV/Å
point 4
DAV:  23    -0.128203806698E+04    0.48915E-06   -0.14719E-05 10520   0.114E-02
   1 F= -.12820381E+04 E0= -.12820381E+04  d E =0.000000E+00
  in kB      15.04804    15.04804    14.59613     0.00000     0.00000     0.00000
  largest force 17.6 meV/Å
point 5
DAV:  40    -0.128203810051E+04   -0.72255E-06   -0.12449E-05  6730   0.209E-02
   1 F= -.12820381E+04 E0= -.12820381E+04  d E =0.000000E+00
  in kB      16.00890    16.00890    15.46144     0.00000     0.00000     0.00000
  largest force 24.8 meV/Å
point 6
DAV:  12    -0.128203877915E+04    0.37134E-06   -0.19496E-05 10430   0.162E-02
   1 F= -.12820388E+04 E0= -.12820388E+04  d E =0.000000E+00
  in kB      13.67151    13.67151    11.12569     0.00000     0.00000     0.00000
  largest force 39.5 meV/Å
point 7
DAV:  20    -0.128201601061E+04   -0.17080E-05   -0.75133E-06  8420   0.112E-02
   1 F= -.12820160E+04 E0= -.12820160E+04  d E =0.000000E+00
  in kB       8.94536     8.94536     7.53508     0.00000     0.00000     0.00000
  largest force 130.5 meV/Å
point 8
DAV:  16    -0.128203262131E+04   -0.21077E-06   -0.11671E-05  8970   0.164E-02
   1 F= -.12820326E+04 E0= -.12820326E+04  d E =0.000000E+00
  in kB      11.61078    11.61078    10.30511     0.00000     0.00000    -0.00000
  largest force 66.5 meV/Å
point 9
DAV:  15    -0.128203040506E+04    0.10638E-05   -0.65043E-06  7290   0.112E-02
   1 F= -.12820304E+04 E0= -.12820304E+04  d E =0.000000E+00
  in kB      12.72492    12.72492    11.39834     0.00000     0.00000     0.00000
  largest force 34.9 meV/Å
point 10
DAV:  15    -0.128202926884E+04   -0.17738E-05   -0.19184E-05  8680   0.105E-02
   1 F= -.12820293E+04 E0= -.12820293E+04  d E =0.000000E+00
  in kB      13.79646    13.79646    12.55864     0.00000    -0.00000     0.00000
  largest force 16.7 meV/Å
point 11
DAV:  14    -0.128202598126E+04   -0.97725E-06   -0.71550E-06  6860   0.108E-02
   1 F= -.12820260E+04 E0= -.12820260E+04  d E =0.000000E+00
  in kB      13.98304    13.98304    12.57078     0.00000     0.00000    -0.00000
  largest force 13.8 meV/Å
point 12
DAV:  53    -0.128202598780E+04    0.16943E-05   -0.10608E-05 10750   0.150E-02
   1 F= -.12820260E+04 E0= -.12820260E+04  d E =0.000000E+00
  in kB      14.10978    14.10978    12.87000     0.00000     0.00000     0.00000
  largest force 13.1 meV/Å
point 13
DAV:  18    -0.128201304577E+04   -0.16487E-07   -0.19155E-06  6290   0.851E-03
   1 F= -.12820130E+04 E0= -.12820130E+04  d E =0.000000E+00
  in kB      14.83073    14.83073    14.05014     0.00000     0.00000     0.00000
  largest force 14.3 meV/Å
point 14
DAV:  22    -0.128187970774E+04   -0.24195E-06   -0.35797E-06  7030   0.931E-03
   1 F= -.12818797E+04 E0= -.12818797E+04  d E =0.000000E+00
  in kB      20.26272    20.26272    24.34583     0.00000    -0.00000     0.00000
  largest force 76.6 meV/Å
point 15
DAV:  24    -0.128199281539E+04    0.76983E-06   -0.38026E-06  7000   0.119E-02
   1 F= -.12819928E+04 E0= -.12819928E+04  d E =0.000000E+00
  in kB      15.76421    15.76421    15.52465     0.00000     0.00000     0.00000
  largest force 21.7 meV/Å
point 16
DAV:  14    -0.128198553256E+04    0.55443E-07   -0.14647E-05  8560   0.204E-02
   1 F= -.12819855E+04 E0= -.12819855E+04  d E =0.000000E+00
  in kB      15.71150    15.71150    15.59471     0.00000     0.00000     0.00000
  largest force 15.4 meV/Å
point 17
DAV:  14    -0.128199429739E+04    0.39465E-06   -0.14224E-05  8500   0.150E-02
   1 F= -.12819943E+04 E0= -.12819943E+04  d E =0.000000E+00
  in kB      15.29977    15.29977    15.05431     0.00000     0.00000    -0.00000
  largest force 13.1 meV/Å
point 18
DAV:  11    -0.128199458553E+04   -0.33052E-06   -0.18082E-05 10580   0.134E-02
   1 F= -.12819946E+04 E0= -.12819946E+04  d E =0.000000E+00
  in kB      15.03859    15.03859    14.49090     0.00000     0.00000     0.00000
  largest force 5.9 meV/Å
point 19
DAV:  13    -0.128199439725E+04   -0.27001E-06   -0.51071E-06  6890   0.119E-02
   1 F= -.12819944E+04 E0= -.12819944E+04  d E =0.000000E+00
  in kB      14.57585    14.57585    13.61889     0.00000     0.00000     0.00000
  largest force 13.4 meV/Å
point 20
DAV:  12    -0.128199469217E+04    0.12025E-05   -0.19063E-05 12360   0.162E-02
   1 F= -.12819947E+04 E0= -.12819947E+04  d E =0.000000E+00
  in kB      14.83817    14.83817    14.15541     0.00000     0.00000     0.00000
  largest force 4.4 meV/Å
```

The last point's cell, positions and forces are:

```
  volume of cell :      842.22
      direct lattice vectors                 reciprocal lattice vectors
     4.422131141  0.000000000  0.000000000     0.226135311  0.000000000  0.000000000
     0.000000000  4.422131141  0.000000000     0.000000000  0.226135311  0.000000000
     0.000000000  0.000000000 43.068627780     0.000000000  0.000000000  0.023218757

 POSITION                                       TOTAL-FORCE (eV/Angst)
 -----------------------------------------------------------------------------------
      2.21107      0.00000     35.64952        -0.000000     -0.000000      0.001827
      2.21107      0.00000     38.80132         0.000000      0.000000      0.000643
      2.21107      0.00000     32.53313         0.000000     -0.000000      0.001054
      0.00000      0.00000     34.13727        -0.000000      0.000000      0.001115
      2.21107      0.00000     26.26984        -0.000000     -0.000000     -0.000855
      0.00000      0.00000     27.84362         0.000000      0.000000      0.000367
      2.21107      0.00000     29.39962         0.000000      0.000000      0.000700
      0.00000      0.00000     21.57797         0.000000     -0.000000     -0.001307
      2.21107      0.00000     23.13963        -0.000000     -0.000000     -0.001510
      2.21107      0.00000     16.86851         0.000000     -0.000000     -0.002584
      0.00000      0.00000     18.45307         0.000000     -0.000000     -0.001765
      2.21107      0.00000     19.99746         0.000000      0.000000     -0.001854
      0.00000      2.21107     13.71684         0.000000      0.000000     -0.000283
      2.21107      0.00000     13.71684        -0.000000     -0.000000     -0.000283
      0.00000      0.00000     15.35258         0.000000     -0.000000     -0.002003
      0.00000      2.21107     35.64952         0.000000     -0.000000      0.001827
      2.21107      2.21107     37.16535        -0.000000     -0.000000      0.000984
      0.00000      2.21107     38.80132         0.000000     -0.000000      0.000643
      2.21107      2.21107     30.95340         0.000000      0.000000      0.001045
      0.00000      2.21107     32.53313        -0.000000      0.000000      0.001054
      2.21107      2.21107     34.07036         0.000000      0.000000      0.001174
      0.00000      2.21107     26.26984         0.000000     -0.000000     -0.000855
      2.21107      2.21107     27.82835         0.000000     -0.000000      0.000119
      0.00000      2.21107     29.39962        -0.000000     -0.000000      0.000700
      2.21107      2.21107     21.54978        -0.000000      0.000000     -0.001439
      0.00000      2.21107     23.13963        -0.000000     -0.000000     -0.001510
      2.21107      2.21107     24.69412         0.000000      0.000000     -0.000892
      0.00000      2.21107     16.86851        -0.000000     -0.000000     -0.002584
      2.21107      2.21107     18.39016        -0.000000     -0.000000     -0.001970
      0.00000      2.21107     19.99746        -0.000000      0.000000     -0.001854
      2.21107      2.21107      0.82403         0.000000     -0.000000      0.002534
      2.21107      2.21107      6.01706         0.000000      0.000000     -0.000558
      2.21107      2.21107     10.95735         0.000000     -0.000000     -0.000085
      0.00000      0.00000     41.55463         0.000000      0.000000      0.000329
      0.00000      0.00000      3.42440        -0.000000      0.000000      0.001452
      0.00000      0.00000      8.62153        -0.000000     -0.000000     -0.000670
      0.00000      0.00000     37.32381        -0.000000      0.000000      0.001771
      0.00000      0.00000     30.98330         0.000000     -0.000000      0.002144
      0.00000      0.00000     24.71129        -0.000000     -0.000000     -0.001451
      0.00000      0.00000     12.44927         0.000000      0.000000      0.003466
      2.21107      2.21107     40.06836        -0.000000      0.000000      0.004355
      2.21107      2.21107     15.19544         0.000000      0.000000     -0.002994
 -----------------------------------------------------------------------------------
    total drift:                                0.000000     -0.000000      0.005867
```

At a target of 4.00 GPa the points were:

```
point 1
DAV:  35    -0.128201801047E+04    0.12121E-04   -0.10168E-04 10420   0.347E-02
   1 F= -.12820180E+04 E0= -.12820180E+04  d E =0.000000E+00
  in kB      37.36926    37.36926    34.75669     0.00000     0.00000    -0.00000
  largest force 101.0 meV/Å
point 2
DAV:  23    -0.128199993482E+04    0.15181E-05   -0.57986E-06  7750   0.116E-02
   1 F= -.12819999E+04 E0= -.12819999E+04  d E =0.000000E+00
  in kB      34.39350    34.39350    30.83119     0.00000    -0.00000     0.00000
  largest force 100.2 meV/Å
point 3
DAV:  22    -0.128193891002E+04    0.16534E-06   -0.54910E-06  7100   0.112E-02
   1 F= -.12819389E+04 E0= -.12819389E+04  d E =0.000000E+00
  in kB      35.29981    35.29981    34.17985     0.00000     0.00000     0.00000
  largest force 95.2 meV/Å
point 4
DAV:  21    -0.128189063615E+04   -0.48053E-06   -0.56092E-06  7460   0.147E-02
   1 F= -.12818906E+04 E0= -.12818906E+04  d E =0.000000E+00
  in kB      35.30144    35.30144    33.57779     0.00000     0.00000     0.00000
  largest force 61.1 meV/Å
point 5
DAV:  22    -0.128182060914E+04   -0.19694E-05   -0.15756E-05  8150   0.167E-02
   1 F= -.12818206E+04 E0= -.12818206E+04  d E =0.000000E+00
  in kB      35.27773    35.27773    34.18615     0.00000     0.00000     0.00000
  largest force 59.4 meV/Å
point 6
DAV:  33    -0.128171805187E+04   -0.49654E-06   -0.17455E-06  6100   0.892E-03
   1 F= -.12817181E+04 E0= -.12817181E+04  d E =0.000000E+00
  in kB      35.29456    35.29456    33.61239     0.00000     0.00000    -0.00000
  largest force 74.8 meV/Å
point 7
DAV:  26    -0.128160214906E+04    0.10539E-05   -0.47699E-06  6830   0.723E-03
   1 F= -.12816021E+04 E0= -.12816021E+04  d E =0.000000E+00
  in kB      35.07214    35.07214    35.47480     0.00000     0.00000     0.00000
  largest force 45.6 meV/Å
point 8
DAV:  23    -0.128150041625E+04    0.10292E-05   -0.44365E-06  7000   0.930E-03
   1 F= -.12815004E+04 E0= -.12815004E+04  d E =0.000000E+00
  in kB      35.31291    35.31291    33.40824     0.00000     0.00000    -0.00000
  largest force 72.5 meV/Å
point 9
DAV:  18    -0.128143557372E+04    0.83365E-06   -0.19087E-05  8000   0.136E-02
   1 F= -.12814356E+04 E0= -.12814356E+04  d E =0.000000E+00
  in kB      34.69824    34.69824    33.92133     0.00000     0.00000     0.00000
  largest force 19.3 meV/Å
```

The last point's cell, positions and forces are:

```
  volume of cell :      811.40
      direct lattice vectors                 reciprocal lattice vectors
     4.413961839  0.000000000  0.000000000     0.226553839  0.000000000  0.000000000
     0.000000000  4.413961839  0.000000000     0.000000000  0.226553839  0.000000000
     0.000000000  0.000000000 41.646492299     0.000000000  0.000000000  0.024011626

 POSITION                                       TOTAL-FORCE (eV/Angst)
 -----------------------------------------------------------------------------------
      2.20698      0.00000     34.75488        -0.000000      0.000000      0.001746
      2.20698      0.00000     37.89768        -0.000000     -0.000000      0.003145
      2.20698      0.00000     31.64573        -0.000000      0.000000      0.004516
      0.00000      0.00000     33.24722         0.000000      0.000000      0.001903
      2.20698      0.00000     25.40178         0.000000     -0.000000     -0.005071
      0.00000      0.00000     26.97025        -0.000000      0.000000      0.005899
      2.20698      0.00000     28.52129        -0.000000      0.000000      0.004618
      0.00000      0.00000     20.72453         0.000000     -0.000000     -0.000823
      2.20698      0.00000     22.28066        -0.000000      0.000000     -0.007249
      2.20698      0.00000     16.02669         0.000000      0.000000      0.005573
      0.00000      0.00000     17.60833        -0.000000     -0.000000      0.001123
      2.20698      0.00000     19.14776        -0.000000      0.000000     -0.008960
      0.00000      2.20698     12.88554        -0.000000      0.000000      0.000433
      2.20698      0.00000     12.88554         0.000000      0.000000      0.000433
      0.00000      0.00000     14.51551         0.000000      0.000000     -0.005204
      0.00000      2.20698     34.75488         0.000000     -0.000000      0.001746
      2.20698      2.20698     36.26717         0.000000     -0.000000      0.002950
      0.00000      2.20698     37.89768         0.000000      0.000000      0.003145
      2.20698      2.20698     30.07053        -0.000000     -0.000000      0.006301
      0.00000      2.20698     31.64573        -0.000000     -0.000000      0.004516
      2.20698      2.20698     33.17901         0.000000     -0.000000     -0.000276
      0.00000      2.20698     25.40178        -0.000000     -0.000000     -0.005071
      2.20698      2.20698     26.95470         0.000000      0.000000      0.004413
      0.00000      2.20698     28.52129         0.000000      0.000000      0.004618
      2.20698      2.20698     20.69724         0.000000      0.000000     -0.002914
      0.00000      2.20698     22.28066        -0.000000     -0.000000     -0.007249
      2.20698      2.20698     23.83074         0.000000      0.000000     -0.001131
      0.00000      2.20698     16.02669        -0.000000     -0.000000      0.005573
      2.20698      2.20698     17.54571        -0.000000      0.000000      0.005947
      0.00000      2.20698     19.14776         0.000000      0.000000     -0.008960
      2.20698      2.20698      1.04050        -0.000000      0.000000     -0.017481
      2.20698      2.20698      5.71983         0.000000     -0.000000      0.004128
      2.20698      2.20698     10.16642         0.000000     -0.000000      0.019330
      0.00000      0.00000     40.61521         0.000000     -0.000000     -0.018956
      0.00000      0.00000      3.42068         0.000000     -0.000000     -0.001563
      0.00000      0.00000      8.10466         0.000000      0.000000      0.009300
      0.00000      0.00000     36.42483        -0.000000      0.000000      0.004986
      0.00000      0.00000     30.10147         0.000000      0.000000      0.001227
      0.00000      0.00000     23.84766         0.000000      0.000000     -0.001723
      0.00000      0.00000     11.63620        -0.000000      0.000000     -0.016630
      2.20698      2.20698     39.14738         0.000000      0.000000      0.008702
      2.20698      2.20698     14.36025         0.000000      0.000000     -0.007011
 -----------------------------------------------------------------------------------
    total drift:                                0.000000      0.000000      0.008775
```

Together, the points are:

| pressure (GPa) | volume (Å³/atom) | energy (meV/atom) | a, b, c (Å) | space group | Ba–Mo (Å) | Ba–Re (Å) | Mo–Mo (Å) | Mo–Re (Å) |
| --- | --- | --- | --- | --- | --- | --- | --- | --- |
| 0.000 | 21.610 | 0.00 | 4.4285, 4.4285, 46.2791 | P4mm | 3.5814 | 3.4920 | 2.8861 | 2.8492 |
| 0.761 | 20.861 | 1.87 | 4.4261, 4.4261, 44.7235 | P4mm | 3.5505 | 3.4720 | 2.8840 | 2.8476 |
| 1.996 | 20.053 | 8.07 | 4.4221, 4.4221, 43.0686 | P4mm | 3.5336 | 3.4634 | 2.8804 | 2.8439 |
| 4.000 | 19.319 | 21.39 | 4.4140, 4.4140, 41.6465 | P4mm | 3.5014 | 3.4495 | 2.8741 | 2.8363 |

By 0.76 GPa the crystal's lengths have changed by -1.17% on average, and its mean bond lengths by -0.86% for Ba–Mo, -0.57% for Ba–Re, -0.07% for Mo–Mo and -0.06% for Mo–Re. The columns of bonds follow the same pairs of atoms at every pressure, those that at rest are within 1.2 times an atom's nearest distance and under 1 Å longer than the sum of the covalent radii.

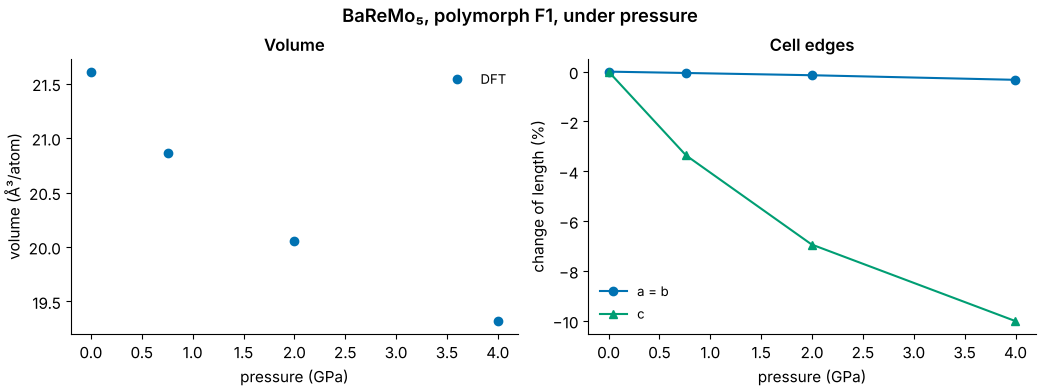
The volume of polymorph F1 against pressure (left), and the change in its cell's edges (right). That is the conventional P4mm cell of these runs, whose a, b and c at rest are 4.43, 4.43 and 46.28 Å. At 4.00 GPa the volume is 10.6% smaller than at rest.

### As a strained film

The (0 0 1) planes are the lattice's most widely spaced, with the normal (0.00, 0.00, 1.00), and are the one orientation tried for a film. That plane is stretched or squeezed equally in all directions, as a substrate would hold it, with a positive misfit for a stretch, while the atoms, the thickness and the tilt of the cell's third axis relax. The cell is bulk crystal, with no surface or interface.

At a misfit of -2.0% the points were:

```
point 1
DAV:  35    -0.128161869215E+04    0.22742E-05   -0.11963E-04 11790   0.387E-02
   1 F= -.12816187E+04 E0= -.12816187E+04  d E =0.000000E+00
  in kB      60.95341    60.95341    -4.77972     0.00000     0.00000     0.00000
  largest force 159.8 meV/Å
point 2
DAV:  18    -0.128163016280E+04    0.18857E-05   -0.12832E-05  8650   0.155E-02
   1 F= -.12816302E+04 E0= -.12816302E+04  d E =0.000000E+00
  in kB      59.82474    59.82474    -5.70379     0.00000     0.00000     0.00000
  largest force 65.0 meV/Å
point 3
DAV:  18    -0.128163456259E+04   -0.50783E-06   -0.10577E-05  8320   0.152E-02
   1 F= -.12816346E+04 E0= -.12816346E+04  d E =0.000000E+00
  in kB      59.60150    59.60150    -4.45696     0.00000     0.00000     0.00000
  largest force 99.2 meV/Å
point 4
DAV:  19    -0.128163609429E+04   -0.12992E-06   -0.89593E-06  8080   0.146E-02
   1 F= -.12816361E+04 E0= -.12816361E+04  d E =0.000000E+00
  in kB      58.88964    58.88964    -4.36325     0.00000     0.00000     0.00000
  largest force 46.0 meV/Å
point 5
DAV:  17    -0.128163696320E+04   -0.72933E-06   -0.49162E-06  7750   0.975E-03
   1 F= -.12816370E+04 E0= -.12816370E+04  d E =0.000000E+00
  in kB      58.67605    58.67605    -5.91877     0.00000     0.00000     0.00000
  largest force 12.2 meV/Å
point 6
DAV:  18    -0.128163627586E+04    0.10418E-06   -0.41132E-06  7060   0.110E-02
   1 F= -.12816363E+04 E0= -.12816363E+04  d E =0.000000E+00
  in kB      59.29799    59.29799    -5.50672     0.00000     0.00000     0.00000
  largest force 26.6 meV/Å
point 7
DAV:  17    -0.128163682789E+04    0.49925E-06   -0.77961E-06  8220   0.162E-02
   1 F= -.12816368E+04 E0= -.12816368E+04  d E =0.000000E+00
  in kB      59.03979    59.03979    -5.16219     0.00000     0.00000     0.00000
  largest force 5.5 meV/Å
point 8
DAV:  14    -0.128163695718E+04    0.62885E-06   -0.56614E-06  7230   0.116E-02
   1 F= -.12816370E+04 E0= -.12816370E+04  d E =0.000000E+00
  in kB      58.87858    58.87858    -5.45521     0.00000     0.00000     0.00000
  largest force 4.5 meV/Å
```

The last point's cell, positions and forces are:

```
  volume of cell :      900.17
      direct lattice vectors                 reciprocal lattice vectors
     4.339950400  0.000000000  0.000000000     0.230417380  0.000000000  0.000000000
     0.000000000  4.339950400  0.000000000     0.000000000  0.230417380  0.000000000
     0.000000000  0.000000000 47.792197760     0.000000000  0.000000000  0.020923917

 POSITION                                       TOTAL-FORCE (eV/Angst)
 -----------------------------------------------------------------------------------
      2.16998      0.00000     38.70774         0.000000     -0.000000      0.000022
      2.16998      0.00000     41.92135         0.000000     -0.000000      0.004468
      2.16998      0.00000     35.52397         0.000000     -0.000000      0.000365
      0.00000      0.00000     37.15118         0.000000     -0.000000      0.000457
      2.16998      0.00000     29.15225         0.000000     -0.000000      0.000553
      0.00000      0.00000     30.74357         0.000000      0.000000      0.001311
      2.16998      0.00000     32.33517        -0.000000      0.000000      0.000130
      0.00000      0.00000     24.36565         0.000000      0.000000     -0.001344
      2.16998      0.00000     25.96144         0.000000      0.000000      0.000089
      2.16998      0.00000     19.57666         0.000000      0.000000     -0.002030
      0.00000      0.00000     21.18803         0.000000      0.000000     -0.001405
      2.16998      0.00000     22.76680         0.000000      0.000000     -0.001396
      0.00000      2.16998     16.35893         0.000000      0.000000     -0.003024
      2.16998      0.00000     16.35893        -0.000000     -0.000000     -0.003024
      0.00000      0.00000     18.02594         0.000000     -0.000000     -0.002678
      0.00000      2.16998     38.70774         0.000000     -0.000000      0.000022
      2.16998      2.16998     40.25170         0.000000      0.000000      0.003499
      0.00000      2.16998     41.92135        -0.000000      0.000000      0.004468
      2.16998      2.16998     33.92067         0.000000     -0.000000      0.000623
      0.00000      2.16998     35.52397         0.000000     -0.000000      0.000365
      2.16998      2.16998     37.09296        -0.000000     -0.000000      0.000226
      0.00000      2.16998     29.15225         0.000000      0.000000      0.000553
      2.16998      2.16998     30.73820         0.000000      0.000000      0.001153
      0.00000      2.16998     32.33517        -0.000000      0.000000      0.000130
      2.16998      2.16998     24.35048         0.000000      0.000000     -0.001256
      0.00000      2.16998     25.96144         0.000000      0.000000      0.000089
      2.16998      2.16998     27.54783        -0.000000      0.000000      0.000446
      0.00000      2.16998     19.57666         0.000000     -0.000000     -0.002030
      2.16998      2.16998     21.14106         0.000000      0.000000     -0.001967
      0.00000      2.16998     22.76680        -0.000000      0.000000     -0.001396
      2.16998      2.16998      0.22411        -0.000000      0.000000     -0.003337
      2.16998      2.16998      6.93355         0.000000      0.000000      0.001711
      2.16998      2.16998     13.39665         0.000000      0.000000      0.000409
      0.00000      0.00000     44.88333        -0.000000      0.000000      0.000033
      0.00000      0.00000      3.55285        -0.000000     -0.000000     -0.002033
      0.00000      0.00000     10.26294         0.000000      0.000000      0.003057
      0.00000      0.00000     40.38786        -0.000000      0.000000      0.003668
      0.00000      0.00000     33.93885        -0.000000      0.000000      0.000118
      0.00000      0.00000     27.55689         0.000000      0.000000      0.001107
      0.00000      0.00000     15.03948         0.000000     -0.000000     -0.004172
      2.16998      2.16998     43.23848        -0.000000      0.000000      0.004437
      2.16998      2.16998     17.88605        -0.000000     -0.000000     -0.002417
 -----------------------------------------------------------------------------------
    total drift:                                0.000000     -0.000000      0.005864
```

At a misfit of +2.0% the points were:

```
point 1
DAV:  97    -0.128162388871E+04    0.12532E-06   -0.77419E-06  8210   0.998E-03
   1 F= -.12816239E+04 E0= -.12816239E+04  d E =0.000000E+00
  in kB     -64.09899   -64.09899     0.19926     0.00000     0.00000     0.00000
  largest force 88.3 meV/Å
point 2
DAV:  64    -0.128163204732E+04    0.14825E-05   -0.18009E-05  6600   0.342E-03
   1 F= -.12816320E+04 E0= -.12816320E+04  d E =0.000000E+00
  in kB     -66.10396   -66.10396    -6.13020     0.00000     0.00000     0.00000
  largest force 22.7 meV/Å
point 3
DAV:  20    -0.128163234310E+04    0.19396E-05   -0.44854E-07  5990   0.394E-03
   1 F= -.12816323E+04 E0= -.12816323E+04  d E =0.000000E+00
  in kB     -65.85204   -65.85204    -5.49620     0.00000     0.00000     0.00000
  largest force 30.6 meV/Å
point 4
DAV:  17    -0.128163164307E+04    0.29939E-06   -0.19160E-06  6740   0.870E-03
   1 F= -.12816316E+04 E0= -.12816316E+04  d E =0.000000E+00
  in kB     -65.17059   -65.17059    -3.80521     0.00000    -0.00000     0.00000
  largest force 51.7 meV/Å
point 5
DAV:  16    -0.128163273265E+04   -0.15789E-07   -0.18362E-05 12430   0.213E-02
   1 F= -.12816327E+04 E0= -.12816327E+04  d E =0.000000E+00
  in kB     -65.68040   -65.68040    -5.01302     0.00000     0.00000     0.00000
  largest force 10.3 meV/Å
point 6
DAV:  13    -0.128163256801E+04    0.20630E-05   -0.15823E-05  9230   0.210E-02
   1 F= -.12816326E+04 E0= -.12816326E+04  d E =0.000000E+00
  in kB     -65.72210   -65.72210    -4.99198     0.00000     0.00000     0.00000
  largest force 8.9 meV/Å
point 7
DAV:  13    -0.128163276502E+04   -0.34181E-06   -0.60326E-06  8160   0.121E-02
   1 F= -.12816328E+04 E0= -.12816328E+04  d E =0.000000E+00
  in kB     -65.76138   -65.76138    -5.22347     0.00000     0.00000     0.00000
  largest force 7.2 meV/Å
point 8
DAV:  11    -0.128163250179E+04    0.13267E-05   -0.18752E-05  8780   0.213E-02
   1 F= -.12816325E+04 E0= -.12816325E+04  d E =0.000000E+00
  in kB     -65.80685   -65.80685    -5.40487     0.00000     0.00000     0.00000
  largest force 6.5 meV/Å
```

The last point's cell, positions and forces are:

```
  volume of cell :      918.72
      direct lattice vectors                 reciprocal lattice vectors
     4.517091200  0.000000000  0.000000000     0.221381406  0.000000000  0.000000000
     0.000000000  4.517091200  0.000000000     0.000000000  0.221381406  0.000000000
     0.000000000  0.000000000 45.026213824     0.000000000  0.000000000  0.022209285

 POSITION                                       TOTAL-FORCE (eV/Angst)
 -----------------------------------------------------------------------------------
      2.25855      0.00000     36.75308        -0.000000     -0.000000      0.001943
      2.25855      0.00000     39.86904         0.000000     -0.000000     -0.002151
      2.25855      0.00000     33.65944        -0.000000      0.000000      0.001151
      0.00000      0.00000     35.26118        -0.000000     -0.000000      0.006110
      2.25855      0.00000     27.45980        -0.000000      0.000000      0.001870
      0.00000      0.00000     29.02797        -0.000000     -0.000000     -0.004638
      2.25855      0.00000     30.56125         0.000000     -0.000000      0.002297
      0.00000      0.00000     22.82465        -0.000000      0.000000     -0.004817
      2.25855      0.00000     24.36283         0.000000     -0.000000      0.000918
      2.25855      0.00000     18.15067        -0.000000      0.000000     -0.002932
      0.00000      0.00000     19.72451         0.000000     -0.000000     -0.006078
      2.25855      0.00000     21.25200         0.000000     -0.000000      0.001664
      0.00000      2.25855     15.03712         0.000000     -0.000000      0.000016
      2.25855      0.00000     15.03712        -0.000000      0.000000      0.000016
      0.00000      0.00000     16.66048         0.000000     -0.000000     -0.006464
      0.00000      2.25855     36.75308         0.000000      0.000000      0.001943
      2.25855      2.25855     38.24469         0.000000     -0.000000      0.001468
      0.00000      2.25855     39.86904         0.000000      0.000000     -0.002151
      2.25855      2.25855     32.09533        -0.000000      0.000000      0.003036
      0.00000      2.25855     33.65944        -0.000000      0.000000      0.001151
      2.25855      2.25855     35.18739        -0.000000     -0.000000      0.002742
      0.00000      2.25855     27.45980        -0.000000     -0.000000      0.001870
      2.25855      2.25855     29.00074        -0.000000     -0.000000      0.005266
      0.00000      2.25855     30.56125        -0.000000      0.000000      0.002297
      2.25855      2.25855     22.78861         0.000000     -0.000000      0.000836
      0.00000      2.25855     24.36283        -0.000000      0.000000      0.000918
      2.25855      2.25855     25.89901         0.000000     -0.000000      0.004849
      0.00000      2.25855     18.15067        -0.000000     -0.000000     -0.002932
      2.25855      2.25855     19.65272        -0.000000      0.000000     -0.004972
      0.00000      2.25855     21.25200         0.000000      0.000000      0.001664
      2.25855      2.25855      0.22240        -0.000000     -0.000000     -0.001720
      2.25855      2.25855      6.55026        -0.000000      0.000000     -0.001689
      2.25855      2.25855     12.32781        -0.000000     -0.000000      0.004927
      0.00000      0.00000     42.57014        -0.000000     -0.000000     -0.001464
      0.00000      0.00000      3.33493        -0.000000     -0.000000     -0.000328
      0.00000      0.00000      9.65914        -0.000000     -0.000000     -0.001612
      0.00000      0.00000     38.41611        -0.000000     -0.000000     -0.002416
      0.00000      0.00000     32.13741         0.000000     -0.000000     -0.002181
      0.00000      0.00000     25.92819        -0.000000      0.000000     -0.004143
      0.00000      0.00000     13.80842         0.000000      0.000000      0.005918
      2.25855      2.25855     41.09404        -0.000000     -0.000000     -0.001280
      2.25855      2.25855     16.49243        -0.000000      0.000000     -0.000901
 -----------------------------------------------------------------------------------
    total drift:                                0.000000     -0.000000     -0.004006
```

The stress that the unstrained cell keeps does work on any strain, which would favour one sign. So the strain energy is the energy less V₀ σ₀:ε, where ε is the whole strain of the relaxed cell. Together, the points are:

| misfit (%) | energy (meV/atom) | strain energy (meV/atom) | from the elastic tensor (meV/atom) | mean tension in the plane (GPa) | strain along the normal (%) | space group |
| --- | --- | --- | --- | --- | --- | --- |
| -2.0 | 16.59 | 16.29 | 16.69 | -6.368 | 3.27 | P4mm |
| 0.0 | 0.00 | 0.00 | 0.00 | 0.000 | 0.00 | P4mm |
| 2.0 | 16.70 | 16.97 | 16.69 | 6.111 | -2.71 | P4mm |

The elastic tensor gives this plane a biaxial modulus M of 309.4 GPa, an energy of M e² per volume, and a strain along the normal of -1.58 e. The strain energies depart from that as the response stops being linear.

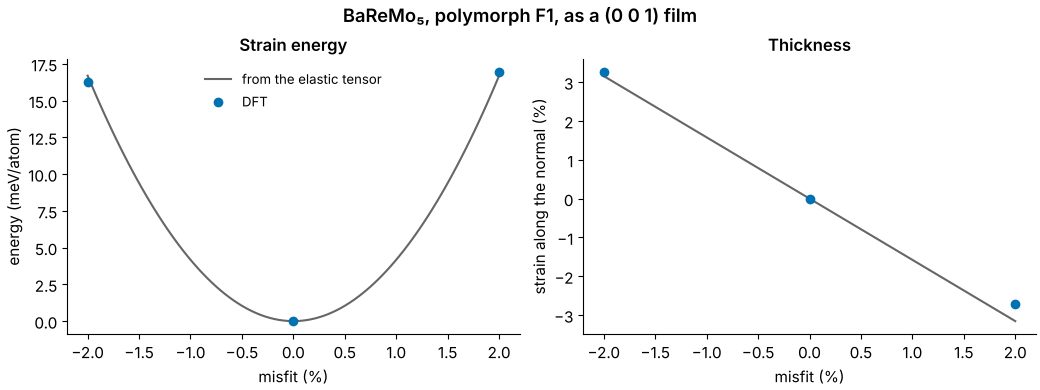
The strain energy of polymorph F1 when its (0 0 1) plane is stretched or squeezed equally in all directions (left), and its strain along the normal (right). The grey lines are what the elastic tensor predicts.

Between 0.76 and 2.00 GPa an atom of Ba moves by 0.51 Å, so the structure has rearranged, and any fits, slopes and changes of lengths use only the points before that.

Too few pressures are left for a fit.

### How far to trust it

These runs follow this polymorph alone, in its own cell and symmetry, so they would miss most transitions.
